# The vibrations of MnAg2B12O21

The nominal charges in MnAg2B12O21 are Mn +2, Ag +2, B +3 and O -2. These are the harmonic vibrations of its low states, in a learned interatomic potential.

## S1, at 0.0 meV/atom

Harmonic phonons, in a supercell of 72 atoms: the mean frequency is 19.31 THz and the highest 45.24 THz.
This small supercell only interpolates most wave vectors, so imaginary modes in it are weak evidence of instability. They came out at q = (0.5, 0.5, 0), 2.54i THz (its cell is too large to follow); q = (0.5, 0, 0.5), 1.72i THz (its cell is too large to follow); q = (0, 0.5, 0), 1.56i THz (its cell is too large to follow); q = (0, 0.5, 0.5), 1.53i THz (its cell is too large to follow).
On the mesh, 0.6% of the modes came out below 0.3i THz. Imaginary modes count as real in what follows.
The zero-point energy is 119.9 meV/atom. The vibrational free energy is 99.9 meV/atom at 300 K and -52.7 at 900 K, with entropies of 1.62 and 4.04 k per atom.

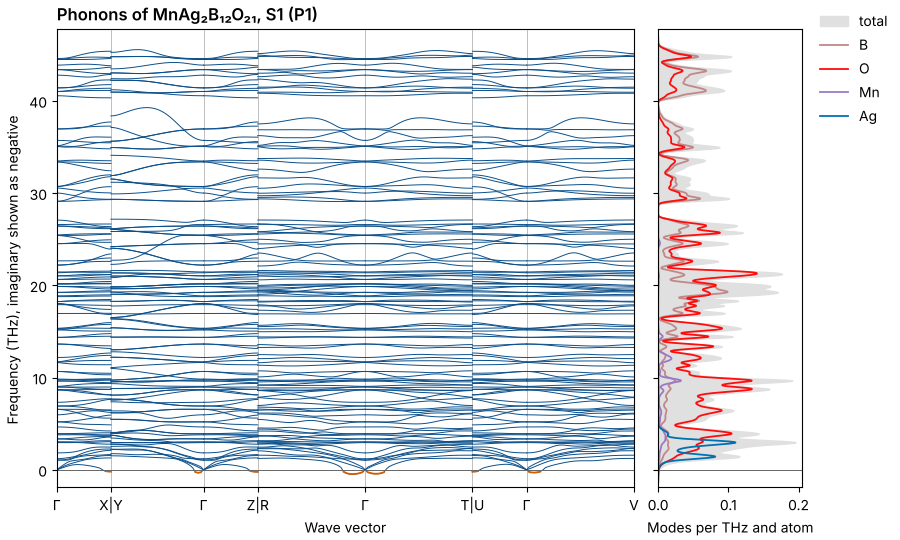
The phonon dispersion of S1, the lowest state, and its density of states by element, from finite displacements in a supercell of 576 atoms in the learned potential, with no splitting of longitudinal and transverse optical modes at Γ. The softest mode is 0.47i THz, too little to call it unstable. The top tenth of the frequency range, which ends near 46.0 THz, is 63% B and 37% O by kinetic energy, and the lowest 15% of the modes are 49% O and 37% Ag.

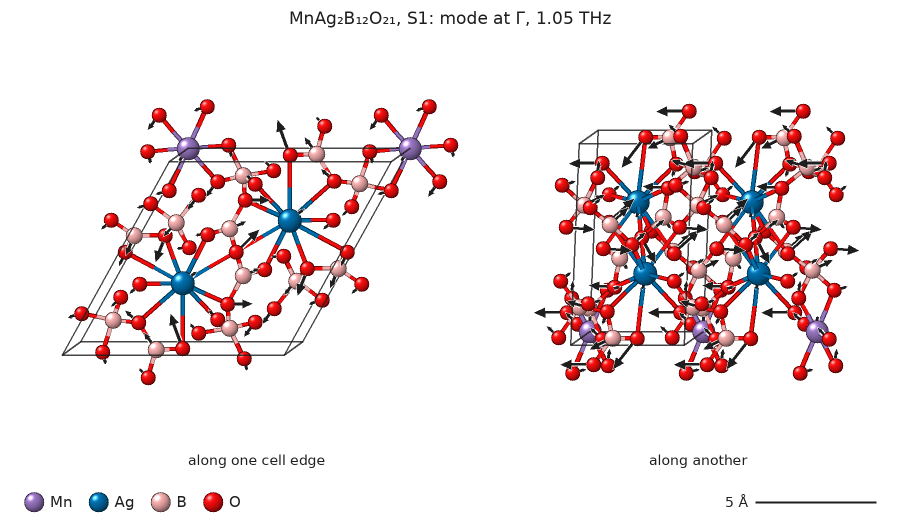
The lowest optical mode at Γ, in S1: 1.05 THz (35 cm⁻¹). By kinetic energy it is 77% O and 16% B. The arrows give the atoms' displacements, much enlarged and seen along two edges of the cell. Those under 15% of the largest are left out.

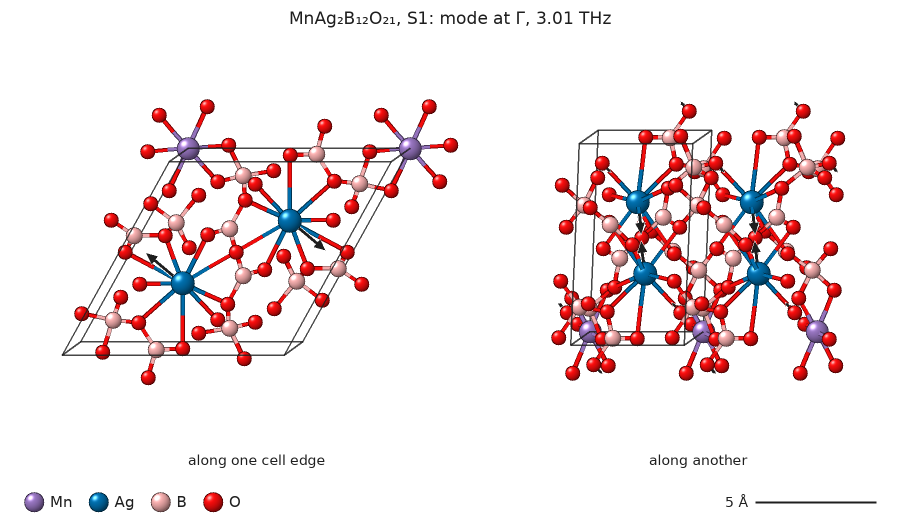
The mode at Γ in which Ag carries most of the motion, in S1: 3.01 THz (100 cm⁻¹). By kinetic energy it is 98% Ag. The arrows give the atoms' displacements, much enlarged and seen along two edges of the cell. Those under 15% of the largest are left out.

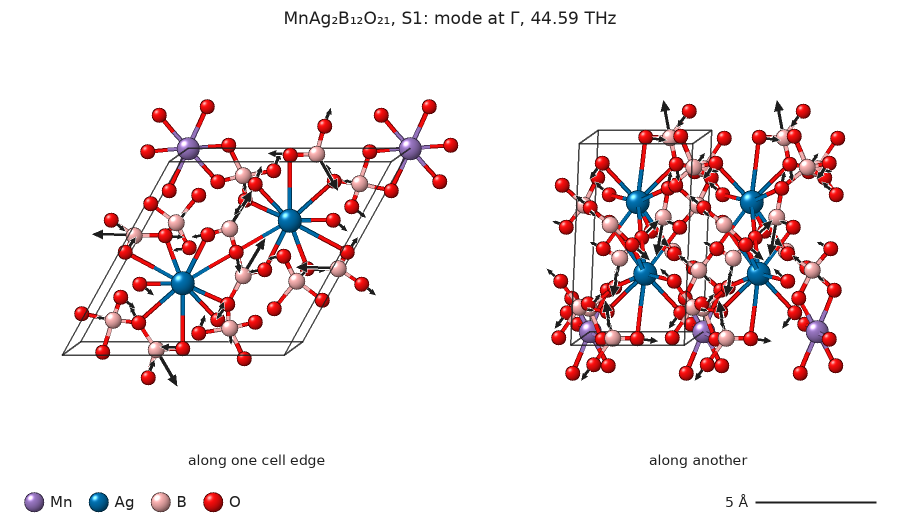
The highest mode at Γ, in S1: 44.59 THz (1487 cm⁻¹). By kinetic energy it is 63% B and 37% O. The arrows give the atoms' displacements, much enlarged and seen along two edges of the cell. Those under 15% of the largest are left out.

## S2, at +6.1 meV/atom

Harmonic phonons, in a supercell of 72 atoms: the mean frequency is 19.34 THz and the highest 45.15 THz.
This small supercell only interpolates most wave vectors, so imaginary modes in it are weak evidence of instability. They came out at q = (0.5, 0.5, 0), 2.36i THz (its cell is too large to follow); q = (0, 0.5, 0), 1.39i THz (its cell is too large to follow); q = (0, 0.5, 0.5), 1.27i THz (its cell is too large to follow); q = (0, 0, 0.5), 1.11i THz (its cell is too large to follow).
On the mesh, 1.1% of the modes came out below 0.3i THz. Imaginary modes count as real in what follows.
The zero-point energy is 120.1 meV/atom. The vibrational free energy is 100.2 meV/atom at 300 K and -52.1 at 900 K, with entropies of 1.62 and 4.03 k per atom.

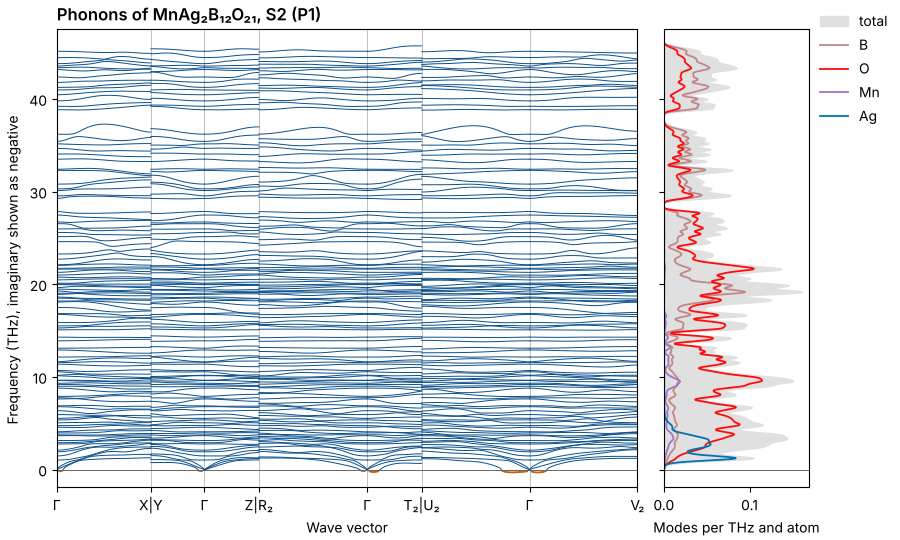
The phonon dispersion of S2, at +6.1 meV/atom, and its density of states by element, from finite displacements in a supercell of 576 atoms in the learned potential, with no splitting of longitudinal and transverse optical modes at Γ. A branch dips to 0.32i THz, but only where it is interpolated: at the wave vectors that the supercell holds, none is imaginary. The search's smaller supercell had given 2.36i THz at q = (0.5, 0.5, 0), which this one doesn't bear out. The top tenth of the frequency range, which ends near 45.7 THz, is 64% B and 36% O by kinetic energy, and the lowest 15% of the modes are 48% O and 36% Ag.

## S3, at +6.4 meV/atom

Harmonic phonons, in a supercell of 108 atoms: the mean frequency is 19.49 THz and the highest 46.48 THz.
This small supercell only interpolates most wave vectors, so imaginary modes in it are weak evidence of instability. They came out at q = (0, 0.5, 0), 1.94i THz (its cell is too large to follow); q = (0.5, 0, 0), 1.15i THz (its cell is too large to follow); q = (0, 0, 0.5), 0.34i THz (its cell is too large to follow).
On the mesh, 0.3% of the modes came out below 0.3i THz. Imaginary modes count as real in what follows.
The zero-point energy is 120.9 meV/atom. The vibrational free energy is 100.4 meV/atom at 300 K and -53.5 at 900 K, with entropies of 1.65 and 4.06 k per atom.

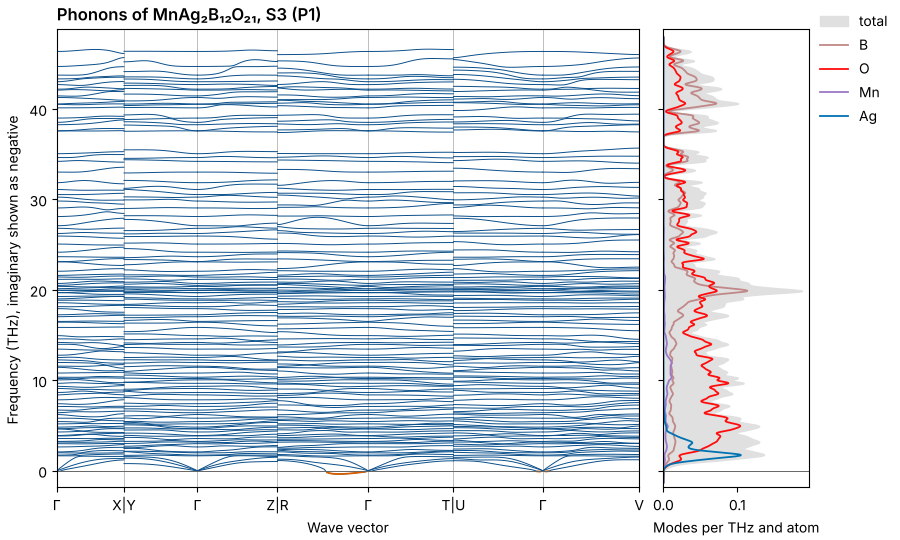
The phonon dispersion of S3, at +6.4 meV/atom, and its density of states by element, from finite displacements in a supercell of 1152 atoms in the learned potential, with no splitting of longitudinal and transverse optical modes at Γ. A branch dips to 0.36i THz, but only where it is interpolated: at the wave vectors that the supercell holds, none is imaginary. The search's smaller supercell had given 1.94i THz at q = (0, 0.5, 0), which this one doesn't bear out. The top tenth of the frequency range, which ends near 47.0 THz, is 65% B and 35% O by kinetic energy, and the lowest 15% of the modes are 50% O and 36% Ag.
